# The electronic structure of K16CaPb11Br32O4, state by state (part 1 of 2)

The nominal charges in K16CaPb11Br32O4 are K +1, Ca +2, Pb +2, Br -1 and O -2. A search with a learned interatomic potential found its low states, of which a few were chosen to stand for the rest. The states were relaxed in DFT (VASP 6.6.1, r²SCAN+rVV10, PAW, a cutoff of 600 eV, no spin-orbit coupling and no U), keeping their symmetry. They were picked by the potential's energies, as the lowest states of the close polymorphs and of some unlike ones, with samples of the orderings, so some low states are left out. The relaxations used a coarser k-mesh than the final energies and bands. A structure is given by its space group, its conventional cell in Å and degrees, and one atom of each site, with its Wyckoff position and fractional coordinates. Wave vectors and meshes refer to the primitive cell that was calculated, which isn't always the one printed. An atom's neighbours are those within 1.2 times the distance of its nearest, with each distance scaled by the two atoms' covalent radii, and any within the sum of those radii.

F1-1, one ordering of polymorph F1, has 64 atoms in the cell that was calculated.
Its relaxation, from the learned potential's structure, with the volume in Å³/atom, the pressure in GPa, the largest force in eV/Å and the energy in meV/atom above the last step's:
31.861 +0.49 0.333 +1.23
32.503 +0.16 0.328 +1.37
32.111 +0.01 0.022 0.00
Relaxed:
P1; a 11.716, b 12.006, c 17.185, α 99.7, β 100.9, γ 115.5
K 0.653 0.109 0.617
K 0.877 0.738 0.737
K 0.007 0.112 0.132
K 0.856 0.420 0.368
K 0.696 0.971 0.323
K 0.177 0.820 0.020
K 0.109 0.232 0.950
K 0.030 0.508 0.637
K 0.641 0.102 0.110
K 0.331 0.565 0.341
K 0.880 0.737 0.232
K 0.997 0.098 0.625
K 0.860 0.419 0.865
K 0.708 0.997 0.828
K 0.180 0.821 0.522
K 0.031 0.514 0.131
Ca 0.699 0.748 0.967
Pb 0.465 0.336 0.175
Pb 0.548 0.399 0.973
Pb 0.699 0.757 0.471
Pb 0.455 0.609 0.088
Pb 0.325 0.957 0.321
Pb 0.350 0.550 0.855
Pb 0.454 0.324 0.669
Pb 0.549 0.403 0.474
Pb 0.450 0.604 0.584
Pb 0.328 0.953 0.819
Pb 0.106 0.245 0.446
Br 0.730 0.873 0.649
Br 0.111 0.691 0.322
Br 0.937 0.217 0.288
Br 0.370 0.114 0.022
Br 0.362 0.795 0.197
Br 0.183 0.533 0.975
Br 0.860 0.217 0.499
Br 0.130 0.943 0.689
Br 0.510 0.854 0.937
Br 0.607 0.630 0.284
Br 0.745 0.413 0.176
Br 0.300 0.280 0.837
Br 0.562 0.159 0.291
Br 0.560 0.166 0.793
Br 0.228 0.392 0.153
Br 0.870 0.631 0.521
Br 0.737 0.873 0.137
Br 0.110 0.694 0.824
Br 0.931 0.226 0.772
Br 0.932 0.928 0.933
Br 0.980 0.959 0.418
Br 0.169 0.527 0.478
Br 0.851 0.224 0.007
Br 0.128 0.939 0.184
Br 0.505 0.869 0.443
Br 0.596 0.621 0.788
Br 0.739 0.418 0.672
Br 0.294 0.268 0.343
Br 0.364 0.797 0.696
Br 0.380 0.109 0.524
Br 0.220 0.382 0.652
Br 0.856 0.624 0.017
O 0.515 0.579 0.965
O 0.452 0.417 0.569
O 0.531 0.585 0.474
O 0.472 0.430 0.076
K has 6 to 8 Br/O at 2.84–3.79 Å (uncounted ones from 3.81); Ca has 6 Br/O at 2.22–3.01 Å; Pb has 3 to 6 Br/O at 2.17–3.39 Å (uncounted ones from 3.35).
By those neighbours, the K polyhedra share corners, edges and faces with one another and form a three-dimensional network; no two Ca share an anion; the Pb polyhedra share corners and edges with one another and form isolated groups and chains. All the bonds between cations and anions together form a three-dimensional network.

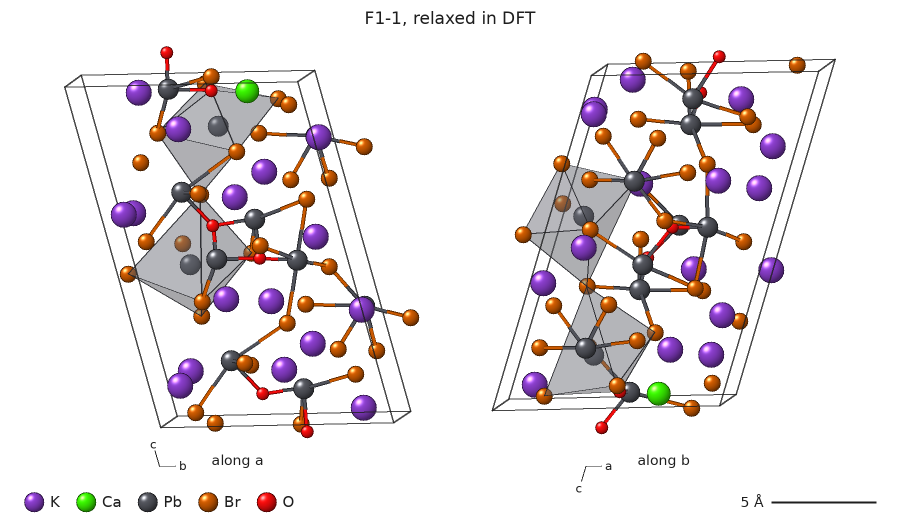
F1-1, relaxed in DFT, seen along a (left) and along b (right), with its conventional cell outlined. Polyhedra are drawn round Pb where four to nine neighbours enclose it, and the bonds of K and Ca are left out.

Volume 32.11 Å³/atom. Energy 0.0 meV/atom above DFT's lowest, where the learned potential had 0.0 above its own lowest of these.
On the final k-mesh, 3×3×2, the largest force is 0.023 eV/Å.
The gap is 3.69 eV, and the smallest direct one 3.71 eV.
The valence top lies at k = (-0.333, 0.333, 0.000) in the calculated cell's axes, and is 41% Br p, 28% O p, 21% Pb s and 8% Pb p. Its inverse masses along x, y and z are 0.32, 0.22 and 0.50 per electron mass.
The conduction bottom lies at k = (0.333, 0.000, 0.500) in the calculated cell's axes, and is 60% Pb p, 15% Br p, 8% Br s, 4% K s and 3% Br d. Its inverse masses along x, y and z are 0.21, 0.55 and 0.46 per electron mass.
The relaxation and the bands in r²SCAN+rVV10 took 11250 s on 16 CPU cores (AMD EPYC).
In our DFT code, on that code's own k-mesh, r²SCAN without rVV10 gives a gap of 3.74 eV and the hybrid with 28.9% exact exchange 5.45 eV. That share is 1/ε∞, with ε∞ = 3.46 from r²SCAN's linear response for this state. Adding the shift gives 5.39 eV.
The bands nearest the valence top, in eV from it:
Γ: -0.48 -0.41 -0.39 -0.32 -0.23 -0.23 -0.13 -0.04 3.72 3.82 3.88 3.92 4.04 4.08 4.15 4.25
X: -0.48 -0.41 -0.40 -0.34 -0.28 -0.20 -0.14 -0.04 3.74 3.78 3.92 3.95 4.02 4.11 4.20 4.21
Y: -0.44 -0.40 -0.36 -0.35 -0.30 -0.19 -0.18 -0.04 3.73 3.76 3.89 3.96 4.04 4.08 4.10 4.13
Z: -0.47 -0.43 -0.33 -0.31 -0.25 -0.21 -0.15 -0.01 3.72 3.81 3.91 3.95 3.96 4.11 4.15 4.17
R_2: -0.46 -0.41 -0.36 -0.34 -0.32 -0.20 -0.12 -0.03 3.80 3.84 3.87 3.94 3.99 4.08 4.16 4.22
T_2: -0.46 -0.44 -0.40 -0.34 -0.31 -0.22 -0.14 0.02 3.73 3.79 3.91 3.94 3.98 4.09 4.19 4.21
U_2: -0.49 -0.44 -0.35 -0.31 -0.29 -0.20 -0.09 -0.01 3.67 3.80 3.92 3.96 4.08 4.11 4.17 4.18
V_2: -0.44 -0.41 -0.35 -0.32 -0.30 -0.19 -0.15 -0.07 3.72 3.79 3.90 3.94 4.03 4.06 4.13 4.18
0.2 of the way from Γ to X: -0.48 -0.41 -0.39 -0.32 -0.24 -0.22 -0.13 -0.04 3.73 3.81 3.89 3.92 4.04 4.08 4.16 4.26
0.4 of the way from Γ to X: -0.48 -0.41 -0.39 -0.33 -0.26 -0.21 -0.13 -0.04 3.73 3.80 3.90 3.92 4.03 4.09 4.16 4.26
0.6 of the way from Γ to X: -0.48 -0.42 -0.39 -0.33 -0.27 -0.21 -0.14 -0.04 3.73 3.79 3.92 3.93 4.02 4.10 4.17 4.25
0.8 of the way from Γ to X: -0.48 -0.41 -0.40 -0.33 -0.28 -0.20 -0.14 -0.04 3.74 3.78 3.92 3.94 4.02 4.10 4.18 4.23
0.2 of the way from Y to Γ: -0.44 -0.40 -0.37 -0.36 -0.28 -0.20 -0.17 -0.04 3.73 3.77 3.88 3.95 4.03 4.09 4.13 4.14
0.4 of the way from Y to Γ: -0.45 -0.41 -0.37 -0.33 -0.27 -0.21 -0.15 -0.05 3.72 3.79 3.87 3.94 4.02 4.09 4.15 4.18
0.6 of the way from Y to Γ: -0.46 -0.42 -0.37 -0.31 -0.28 -0.20 -0.14 -0.05 3.72 3.81 3.87 3.93 4.02 4.09 4.16 4.22
0.8 of the way from Y to Γ: -0.47 -0.42 -0.38 -0.32 -0.26 -0.21 -0.13 -0.05 3.72 3.82 3.88 3.92 4.03 4.09 4.16 4.24
0.2 of the way from Γ to Z: -0.47 -0.41 -0.38 -0.33 -0.23 -0.22 -0.13 -0.04 3.72 3.82 3.88 3.92 4.03 4.09 4.16 4.24
0.4 of the way from Γ to Z: -0.46 -0.41 -0.38 -0.34 -0.24 -0.21 -0.14 -0.03 3.72 3.81 3.89 3.93 4.02 4.11 4.17 4.21
0.6 of the way from Γ to Z: -0.46 -0.42 -0.37 -0.32 -0.24 -0.21 -0.15 -0.02 3.72 3.81 3.90 3.94 4.00 4.12 4.16 4.19
0.8 of the way from Γ to Z: -0.47 -0.43 -0.34 -0.31 -0.25 -0.21 -0.15 -0.01 3.72 3.81 3.91 3.94 3.97 4.11 4.16 4.18
0.2 of the way from R_2 to Γ: -0.45 -0.42 -0.38 -0.34 -0.30 -0.21 -0.15 -0.01 3.79 3.80 3.89 3.94 4.00 4.09 4.17 4.20
0.4 of the way from R_2 to Γ: -0.45 -0.43 -0.40 -0.35 -0.28 -0.21 -0.17 0.00 3.75 3.79 3.91 3.94 4.03 4.09 4.17 4.21
0.6 of the way from R_2 to Γ: -0.47 -0.42 -0.40 -0.34 -0.29 -0.19 -0.14 -0.02 3.73 3.79 3.92 3.94 4.02 4.10 4.16 4.25
0.8 of the way from R_2 to Γ: -0.48 -0.41 -0.39 -0.32 -0.28 -0.20 -0.12 -0.04 3.72 3.80 3.90 3.92 4.03 4.09 4.15 4.26
0.2 of the way from Γ to T_2: -0.47 -0.41 -0.39 -0.33 -0.27 -0.20 -0.12 -0.04 3.72 3.81 3.89 3.92 4.03 4.09 4.15 4.25
0.4 of the way from Γ to T_2: -0.47 -0.41 -0.40 -0.33 -0.29 -0.19 -0.12 -0.03 3.72 3.81 3.90 3.93 4.01 4.10 4.15 4.24
0.6 of the way from Γ to T_2: -0.45 -0.44 -0.40 -0.34 -0.31 -0.19 -0.14 -0.01 3.72 3.80 3.91 3.94 3.99 4.10 4.17 4.21
0.8 of the way from Γ to T_2: -0.46 -0.44 -0.40 -0.34 -0.31 -0.21 -0.14 0.01 3.73 3.79 3.91 3.94 3.98 4.09 4.18 4.21
0.2 of the way from U_2 to Γ: -0.48 -0.43 -0.36 -0.33 -0.28 -0.20 -0.09 -0.02 3.68 3.80 3.92 3.96 4.05 4.11 4.17 4.19
0.4 of the way from U_2 to Γ: -0.47 -0.41 -0.37 -0.35 -0.27 -0.20 -0.10 -0.02 3.69 3.80 3.92 3.98 4.02 4.11 4.17 4.20
0.6 of the way from U_2 to Γ: -0.47 -0.41 -0.37 -0.35 -0.26 -0.20 -0.12 -0.03 3.71 3.80 3.91 3.96 4.01 4.10 4.16 4.23
0.8 of the way from U_2 to Γ: -0.47 -0.41 -0.38 -0.33 -0.25 -0.21 -0.13 -0.04 3.72 3.81 3.89 3.93 4.03 4.09 4.15 4.25
0.2 of the way from Γ to V_2: -0.48 -0.41 -0.38 -0.32 -0.24 -0.21 -0.13 -0.04 3.72 3.81 3.88 3.93 4.04 4.08 4.16 4.24
0.4 of the way from Γ to V_2: -0.47 -0.42 -0.36 -0.32 -0.26 -0.20 -0.14 -0.05 3.72 3.81 3.88 3.94 4.03 4.07 4.17 4.21
0.6 of the way from Γ to V_2: -0.46 -0.42 -0.35 -0.31 -0.28 -0.20 -0.15 -0.06 3.72 3.80 3.89 3.94 4.03 4.07 4.15 4.18
0.8 of the way from Γ to V_2: -0.44 -0.42 -0.35 -0.31 -0.30 -0.19 -0.15 -0.07 3.72 3.79 3.90 3.94 4.04 4.06 4.14 4.17
The density of states per eV and atom, smeared by 0.1 eV, against the energy in eV from the valence top. An orbital's share counts only what lies in the atoms' spheres. Energies with no states are left out. Columns: total, O p, K s, K d, Ca d, Br p, Br d, Pb s, Pb p.
-7.4: 0.14 0.01 0.00 0.00 0.00 0.00 0.00 0.08 0.00
-7.2: 0.42 0.03 0.00 0.00 0.00 0.02 0.00 0.23 0.00
-7.0: 0.50 0.03 0.00 0.00 0.00 0.02 0.00 0.28 0.00
-6.8: 0.28 0.02 0.00 0.00 0.00 0.01 0.00 0.16 0.00
-6.6: 0.05 0.00 0.00 0.00 0.00 0.00 0.00 0.03 0.00
-6.2: 0.01 0.00 0.00 0.00 0.00 0.00 0.00 0.00 0.00
-6.0: 0.12 0.00 0.00 0.00 0.00 0.01 0.00 0.07 0.00
-5.8: 0.17 0.00 0.00 0.00 0.00 0.01 0.00 0.09 0.00
-5.6: 0.02 0.00 0.00 0.00 0.00 0.00 0.00 0.01 0.00
-3.4: 0.05 0.01 0.00 0.00 0.00 0.01 0.00 0.00 0.00
-3.2: 0.34 0.07 0.00 0.00 0.00 0.08 0.00 0.00 0.03
-3.0: 0.42 0.07 0.00 0.00 0.00 0.11 0.00 0.00 0.03
-2.8: 0.46 0.04 0.00 0.00 0.00 0.17 0.00 0.00 0.03
-2.6: 0.82 0.03 0.01 0.00 0.00 0.34 0.00 0.00 0.04
-2.4: 0.92 0.03 0.01 0.00 0.00 0.40 0.00 0.00 0.04
-2.2: 0.98 0.04 0.01 0.00 0.00 0.44 0.00 0.00 0.03
-2.0: 1.04 0.05 0.01 0.00 0.00 0.48 0.00 0.00 0.02
-1.8: 1.26 0.07 0.01 0.00 0.00 0.60 0.00 0.01 0.02
-1.6: 1.44 0.07 0.01 0.01 0.00 0.72 0.00 0.01 0.02
-1.4: 1.63 0.08 0.01 0.01 0.00 0.84 0.00 0.01 0.01
-1.2: 1.79 0.09 0.01 0.01 0.00 0.95 0.00 0.01 0.01
-1.0: 1.73 0.09 0.00 0.01 0.00 0.94 0.00 0.02 0.01
-0.8: 1.50 0.09 0.00 0.01 0.00 0.81 0.00 0.02 0.01
-0.6: 1.10 0.06 0.00 0.01 0.00 0.59 0.00 0.04 0.01
-0.4: 0.73 0.05 0.00 0.00 0.00 0.36 0.00 0.06 0.01
-0.2: 0.45 0.06 0.00 0.00 0.00 0.18 0.00 0.06 0.02
0.0: 0.18 0.04 0.00 0.00 0.00 0.06 0.00 0.03 0.01
0.2: 0.01 0.00 0.00 0.00 0.00 0.00 0.00 0.00 0.00
3.6: 0.08 0.00 0.00 0.00 0.00 0.01 0.00 0.00 0.02
3.8: 0.36 0.00 0.00 0.00 0.00 0.03 0.01 0.00 0.10
4.0: 0.46 0.00 0.01 0.00 0.00 0.04 0.01 0.00 0.14
4.2: 0.56 0.01 0.01 0.00 0.00 0.05 0.01 0.00 0.17
4.4: 0.56 0.01 0.01 0.01 0.00 0.06 0.01 0.00 0.17
4.6: 0.54 0.01 0.01 0.01 0.00 0.06 0.01 0.00 0.16
4.8: 0.50 0.01 0.01 0.01 0.00 0.06 0.01 0.00 0.15
5.0: 0.48 0.01 0.01 0.01 0.00 0.06 0.01 0.00 0.15
5.2: 0.31 0.01 0.01 0.00 0.01 0.04 0.01 0.00 0.09
5.4: 0.25 0.01 0.01 0.00 0.01 0.02 0.01 0.00 0.05
5.6: 0.35 0.02 0.02 0.01 0.04 0.02 0.01 0.00 0.05
5.8: 0.47 0.02 0.02 0.01 0.09 0.03 0.01 0.01 0.05
6.0: 0.31 0.01 0.02 0.01 0.03 0.02 0.01 0.01 0.03
6.2: 0.30 0.01 0.03 0.01 0.01 0.02 0.01 0.01 0.03
6.4: 0.46 0.01 0.04 0.03 0.02 0.03 0.01 0.01 0.03
6.6: 0.62 0.01 0.06 0.05 0.03 0.03 0.02 0.01 0.04
6.8: 0.65 0.01 0.06 0.07 0.03 0.04 0.02 0.00 0.03
7.0: 0.60 0.01 0.05 0.07 0.03 0.03 0.02 0.00 0.02
7.2: 0.74 0.01 0.07 0.10 0.03 0.04 0.03 0.00 0.02
7.4: 0.81 0.01 0.08 0.11 0.03 0.04 0.03 0.00 0.03
7.6: 0.87 0.01 0.08 0.13 0.03 0.05 0.04 0.00 0.03
7.8: 0.84 0.01 0.07 0.13 0.02 0.05 0.04 0.00 0.03
8.0: 0.89 0.01 0.07 0.15 0.02 0.05 0.04 0.00 0.03
8.2: 0.94 0.01 0.06 0.17 0.01 0.05 0.05 0.00 0.03
8.4: 0.92 0.01 0.05 0.19 0.01 0.05 0.05 0.00 0.02
8.6: 0.95 0.01 0.04 0.21 0.01 0.05 0.05 0.00 0.02
8.8: 0.99 0.01 0.04 0.23 0.01 0.05 0.05 0.00 0.02
9.0: 1.06 0.01 0.05 0.27 0.01 0.05 0.06 0.00 0.02
9.2: 1.11 0.01 0.04 0.31 0.01 0.05 0.06 0.00 0.02
9.4: 1.09 0.00 0.04 0.33 0.01 0.05 0.06 0.00 0.02

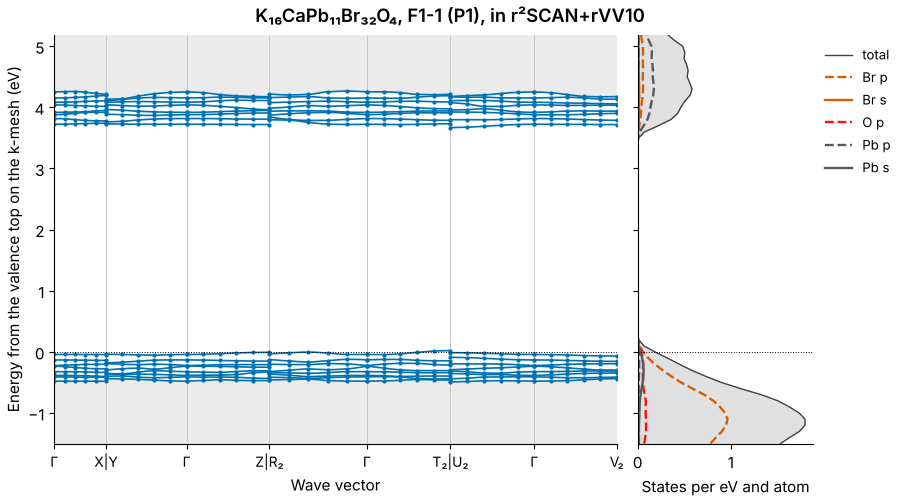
Bands and density of states of F1-1, in its cell of 64 atoms. The gap is 3.69 eV on the k-mesh, which misses an edge, and 3.65 eV along this path. On the mesh the valence top has most weight on Br p, and the conduction bottom on Pb p. Dots are calculated levels and lines join them in order of energy; only 16 bands round the valence top were kept, and any others lie in the grey areas.

F1-201, an ordering of polymorph F1, has 64 atoms in the cell that was calculated.
Its relaxation, from the learned potential's structure, with the volume in Å³/atom, the pressure in GPa, the largest force in eV/Å and the energy in meV/atom above the last step's:
32.312 -1.27 2.089 +75.23
31.670 -0.93 2.099 +74.53
31.736 -0.86 1.918 +57.57
31.922 -0.74 1.732 +43.49
31.926 -0.53 1.364 +28.08
31.830 -0.38 1.117 +19.57
31.894 -0.14 0.770 +11.74
31.883 +0.01 0.546 +7.16
31.915 +0.11 0.361 +3.85
31.873 +0.13 0.230 +2.48
32.008 +0.11 0.452 +2.72
32.023 +0.07 0.339 +1.58
32.023 +0.07 0.338 +1.58
32.668 -0.25 0.335 +2.08
32.103 +0.02 0.043 +0.17
32.133 +0.01 0.025 0.00
Relaxed:
P1; a 11.694, b 11.980, c 17.108, α 98.7, β 102.2, γ 114.3
K 0.330 0.981 0.325
K 0.648 0.107 0.601
K 0.346 0.574 0.843
K 0.876 0.735 0.732
K 0.978 0.101 0.117
K 0.869 0.435 0.367
K 0.728 0.025 0.332
K 0.035 0.514 0.634
K 0.636 0.102 0.115
K 0.322 0.560 0.346
K 0.877 0.743 0.246
K 0.987 0.095 0.616
K 0.867 0.417 0.857
K 0.163 0.816 0.512
K 0.145 0.252 0.455
K 0.006 0.482 0.139
Ca 0.453 0.329 0.184
Pb 0.555 0.402 0.984
Pb 0.691 0.751 0.470
Pb 0.453 0.601 0.095
Pb 0.158 0.832 0.030
Pb 0.199 0.266 0.979
Pb 0.449 0.319 0.669
Pb 0.548 0.402 0.476
Pb 0.709 0.750 0.977
Pb 0.447 0.597 0.590
Pb 0.326 0.950 0.818
Pb 0.744 0.019 0.837
Br 0.723 0.879 0.650
Br 0.109 0.683 0.315
Br 0.936 0.247 0.264
Br 0.347 0.097 0.037
Br 0.365 0.829 0.152
Br 0.182 0.508 0.973
Br 0.859 0.236 0.504
Br 0.127 0.940 0.685
Br 0.532 0.879 0.937
Br 0.592 0.596 0.287
Br 0.719 0.422 0.160
Br 0.310 0.262 0.843
Br 0.572 0.198 0.282
Br 0.574 0.143 0.785
Br 0.217 0.379 0.159
Br 0.867 0.626 0.523
Br 0.726 0.877 0.152
Br 0.117 0.698 0.832
Br 0.941 0.206 0.787
Br 0.966 0.951 0.919
Br 0.964 0.949 0.423
Br 0.181 0.539 0.487
Br 0.839 0.216 0.991
Br 0.096 0.929 0.167
Br 0.513 0.870 0.425
Br 0.612 0.609 0.795
Br 0.737 0.413 0.669
Br 0.315 0.270 0.328
Br 0.350 0.781 0.700
Br 0.369 0.102 0.524
Br 0.217 0.376 0.664
Br 0.881 0.612 0.012
O 0.543 0.586 0.990
O 0.430 0.401 0.564
O 0.527 0.583 0.480
O 0.416 0.389 0.061
K has 6 to 8 Br/O at 2.82–3.83 Å (uncounted ones from 3.82); Ca has 7 Br/O at 2.34–3.23 Å; Pb has 3 to 6 Br/O at 2.19–3.45 Å (uncounted ones from 3.30).
By those neighbours, the K polyhedra share corners, edges and faces with one another and form a three-dimensional network; no two Ca share an anion; the Pb polyhedra share corners and edges with one another and form a three-dimensional network. All the bonds between cations and anions together form a three-dimensional network.

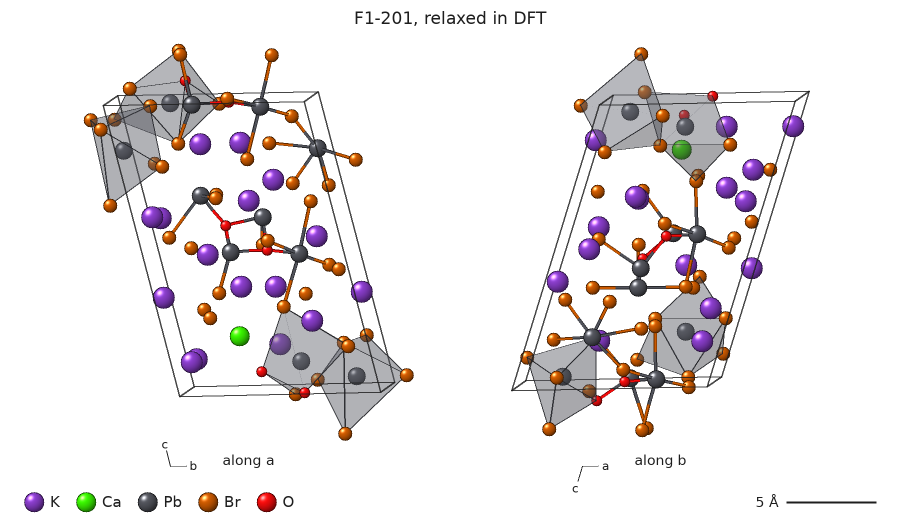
F1-201, relaxed in DFT, seen along a (left) and along b (right), with its conventional cell outlined. Polyhedra are drawn round Pb where four to nine neighbours enclose it, and the bonds of K and Ca are left out.

Volume 32.13 Å³/atom. Energy +7.7 meV/atom above DFT's lowest, where the learned potential had +6.9 above its own lowest of these.
On the final k-mesh, 3×2×2, the largest force is 0.025 eV/Å.
The gap is 3.25 eV, and the smallest direct one 3.26 eV.
The valence top lies at k = (0.333, 0.000, 0.500) in the calculated cell's axes, and is 39% Br p, 30% O p, 20% Pb s and 8% Pb p. Its inverse masses along x, y and z are 0.07, 0.02 and 0.17 per electron mass.
The conduction bottom lies at k = (0.000, 0.000, 0.000) in the calculated cell's axes, and is 62% Pb p, 16% Br p, 9% Br s and 3% Br d. Its inverse masses along x, y and z are 1.30, 1.04 and 0.29 per electron mass.
The relaxation and the bands in r²SCAN+rVV10 took 17704 s on 16 CPU cores (AMD EPYC), not counting earlier runs of it.
In our DFT code, on that code's own k-mesh, r²SCAN without rVV10 gives a gap of 3.28 eV and the hybrid with 28.9% exact exchange 4.97 eV. That share is 1/ε∞, with ε∞ = 3.46 from r²SCAN's linear response for F1-1, since this one's own ε∞ wasn't calculated. Adding the shift gives 4.94 eV.
The density of states per eV and atom, smeared by 0.1 eV, against the energy in eV from the valence top. An orbital's share counts only what lies in the atoms' spheres. Energies with no states are left out. Columns: total, O p, Ca d, Pb s, Pb p, K s, K d, Br p.
-7.6: 0.02 0.00 0.00 0.01 0.00 0.00 0.00 0.00
-7.4: 0.30 0.01 0.00 0.17 0.00 0.00 0.00 0.01
-7.2: 0.54 0.03 0.00 0.30 0.00 0.00 0.00 0.03
-7.0: 0.30 0.02 0.00 0.17 0.00 0.00 0.00 0.01
-6.8: 0.20 0.02 0.00 0.11 0.00 0.00 0.00 0.01
-6.6: 0.05 0.00 0.00 0.03 0.00 0.00 0.00 0.00
-6.4: 0.04 0.00 0.00 0.02 0.00 0.00 0.00 0.00
-6.2: 0.11 0.00 0.00 0.06 0.00 0.00 0.00 0.01
-6.0: 0.05 0.00 0.00 0.03 0.00 0.00 0.00 0.00
-5.8: 0.11 0.00 0.00 0.06 0.00 0.00 0.00 0.01
-5.6: 0.01 0.00 0.00 0.00 0.00 0.00 0.00 0.00
-3.6: 0.01 0.00 0.00 0.00 0.00 0.00 0.00 0.00
-3.4: 0.18 0.03 0.00 0.00 0.02 0.00 0.00 0.04
-3.2: 0.33 0.05 0.00 0.00 0.03 0.00 0.00 0.09
-3.0: 0.47 0.05 0.00 0.00 0.03 0.00 0.00 0.16
-2.8: 0.67 0.05 0.00 0.00 0.04 0.00 0.00 0.25
-2.6: 0.73 0.04 0.00 0.00 0.04 0.01 0.00 0.29
-2.4: 0.85 0.04 0.00 0.00 0.03 0.01 0.00 0.37
-2.2: 0.89 0.04 0.00 0.00 0.03 0.01 0.00 0.40
-2.0: 1.06 0.05 0.00 0.00 0.02 0.01 0.00 0.50
-1.8: 1.23 0.06 0.00 0.01 0.02 0.01 0.00 0.59
-1.6: 1.51 0.08 0.00 0.01 0.02 0.01 0.01 0.75
-1.4: 1.70 0.10 0.00 0.01 0.02 0.01 0.01 0.86
-1.2: 1.73 0.10 0.00 0.02 0.01 0.01 0.01 0.91
-1.0: 1.58 0.07 0.00 0.02 0.01 0.00 0.01 0.86
-0.8: 1.46 0.07 0.00 0.03 0.01 0.00 0.01 0.79
-0.6: 1.09 0.05 0.00 0.04 0.01 0.00 0.01 0.59
-0.4: 0.75 0.05 0.00 0.05 0.01 0.00 0.00 0.38
-0.2: 0.41 0.05 0.00 0.05 0.01 0.00 0.00 0.18
0.0: 0.21 0.04 0.00 0.03 0.01 0.00 0.00 0.07
0.2: 0.02 0.00 0.00 0.00 0.00 0.00 0.00 0.00
3.2: 0.03 0.00 0.00 0.00 0.01 0.00 0.00 0.00
3.4: 0.15 0.00 0.00 0.00 0.04 0.00 0.00 0.01
3.6: 0.25 0.00 0.00 0.00 0.07 0.00 0.00 0.02
3.8: 0.35 0.00 0.00 0.00 0.10 0.00 0.00 0.03
4.0: 0.42 0.01 0.00 0.00 0.12 0.00 0.00 0.04
4.2: 0.45 0.01 0.00 0.00 0.13 0.01 0.00 0.04
4.4: 0.52 0.01 0.00 0.00 0.16 0.01 0.00 0.05
4.6: 0.49 0.01 0.00 0.00 0.15 0.01 0.00 0.05
4.8: 0.47 0.01 0.00 0.00 0.14 0.01 0.00 0.05
5.0: 0.50 0.01 0.01 0.00 0.15 0.01 0.01 0.06
5.2: 0.28 0.01 0.01 0.00 0.08 0.01 0.00 0.03
5.4: 0.30 0.02 0.03 0.00 0.05 0.01 0.00 0.02
5.6: 0.34 0.02 0.03 0.00 0.06 0.01 0.01 0.02
5.8: 0.35 0.02 0.05 0.01 0.04 0.02 0.01 0.02
6.0: 0.30 0.01 0.03 0.01 0.04 0.02 0.01 0.02
6.2: 0.37 0.01 0.04 0.01 0.03 0.03 0.01 0.02
6.4: 0.55 0.01 0.07 0.01 0.03 0.04 0.03 0.03
6.6: 0.63 0.01 0.05 0.00 0.03 0.06 0.05 0.04
6.8: 0.63 0.01 0.03 0.00 0.03 0.06 0.06 0.04
7.0: 0.61 0.01 0.03 0.00 0.02 0.06 0.07 0.03
7.2: 0.70 0.01 0.02 0.00 0.02 0.06 0.09 0.03
7.4: 0.78 0.01 0.02 0.00 0.03 0.06 0.11 0.04

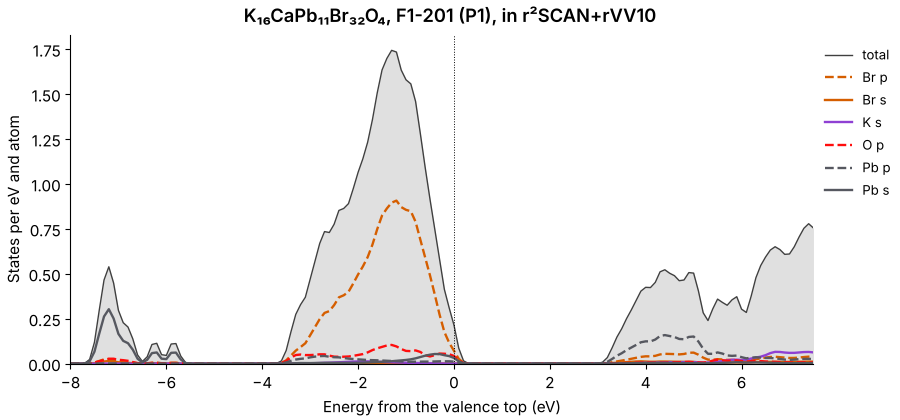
Density of states of F1-201, smeared by 0.1 eV. The gap on the k-mesh is 3.25 eV. The valence top has most weight on Br p, and the conduction bottom on Pb p. No bands along a path were calculated for this cell of 64 atoms.

F1-40, an ordering of polymorph F1, has 64 atoms in the cell that was calculated.
Its relaxation, from the learned potential's structure, with the volume in Å³/atom, the pressure in GPa, the largest force in eV/Å and the energy in meV/atom above the last step's:
32.312 -1.23 2.094 +64.37
31.670 -0.88 2.104 +63.59
31.667 -0.71 1.817 +43.87
31.671 -0.58 1.615 +34.12
31.644 -0.43 1.287 +22.88
31.642 -0.33 1.046 +15.08
31.653 -0.23 0.916 +10.78
31.592 -0.06 0.751 +5.96
31.611 +0.06 0.615 +3.55
31.682 +0.07 0.293 +2.06
31.647 +0.06 0.208 +1.69
31.708 +0.04 0.426 +1.58
31.739 -0.03 0.325 +1.14
31.681 -0.03 0.293 +1.02
31.673 +0.02 0.413 +1.81
31.683 0.00 0.293 +1.36
31.693 +0.04 0.315 +0.99
31.647 +0.04 0.460 +1.47
31.672 +0.01 0.776 +2.45
31.693 +0.03 0.315 +0.99
31.063 +0.41 0.316 +1.57
31.628 +0.03 0.082 +0.04
31.647 +0.02 0.021 0.00
Relaxed:
P1; a 11.637, b 11.855, c 17.294, α 97.8, β 102.2, γ 115.9
K 0.627 0.087 0.621
K 0.323 0.557 0.846
K 0.878 0.725 0.717
K 0.861 0.468 0.351
K 0.717 0.988 0.336
K 0.168 0.816 0.996
K 0.138 0.234 0.972
K 0.996 0.467 0.613
K 0.622 0.085 0.122
K 0.329 0.560 0.349
K 0.880 0.727 0.215
K 0.864 0.464 0.851
K 0.715 0.990 0.834
K 0.171 0.816 0.500
K 0.142 0.230 0.471
K 0.000 0.480 0.115
Ca 0.024 0.133 0.687
Pb 0.446 0.320 0.169
Pb 0.537 0.402 0.976
Pb 0.706 0.767 0.471
Pb 0.448 0.609 0.087
Pb 0.334 0.969 0.315
Pb 0.024 0.134 0.183
Pb 0.444 0.316 0.668
Pb 0.541 0.404 0.478
Pb 0.699 0.763 0.966
Pb 0.449 0.609 0.589
Pb 0.332 0.974 0.813
Br 0.757 0.894 0.652
Br 0.117 0.678 0.299
Br 0.927 0.244 0.292
Br 0.374 0.110 0.017
Br 0.406 0.846 0.195
Br 0.169 0.533 0.983
Br 0.872 0.149 0.535
Br 0.133 0.965 0.660
Br 0.491 0.870 0.932
Br 0.608 0.600 0.290
Br 0.722 0.402 0.155
Br 0.281 0.250 0.835
Br 0.589 0.194 0.320
Br 0.588 0.195 0.821
Br 0.216 0.391 0.166
Br 0.867 0.628 0.519
Br 0.746 0.887 0.148
Br 0.115 0.677 0.795
Br 0.929 0.243 0.791
Br 0.970 0.924 0.890
Br 0.972 0.921 0.388
Br 0.171 0.530 0.485
Br 0.864 0.161 0.033
Br 0.140 0.949 0.164
Br 0.497 0.868 0.437
Br 0.604 0.600 0.787
Br 0.723 0.401 0.656
Br 0.290 0.256 0.335
Br 0.399 0.852 0.688
Br 0.376 0.110 0.517
Br 0.212 0.377 0.665
Br 0.861 0.627 0.015
O 0.529 0.594 0.980
O 0.427 0.409 0.567
O 0.536 0.597 0.484
O 0.426 0.410 0.067
K has 6 to 8 Br/O at 2.78–3.79 Å; Ca has 6 Br at 2.76–3.10 Å; Pb has 3 to 6 Br/O at 2.20–3.37 Å (uncounted ones from 3.38).
By those neighbours, the K polyhedra share corners, edges and faces with one another and form a three-dimensional network; no two Ca share an anion; the Pb polyhedra share corners and edges with one another and form a three-dimensional network. All the bonds between cations and anions together form a three-dimensional network.

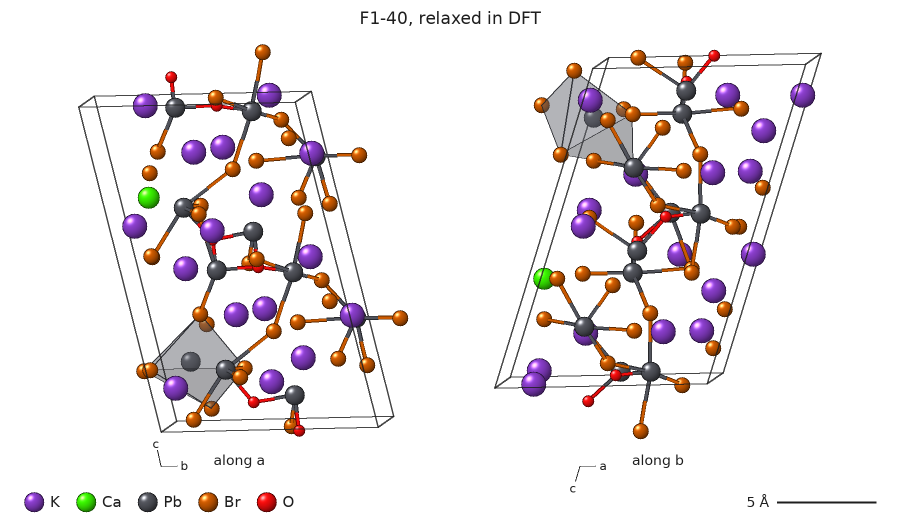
F1-40, relaxed in DFT, seen along a (left) and along b (right), with its conventional cell outlined. Polyhedra are drawn round Pb where four to nine neighbours enclose it, and the bonds of K and Ca are left out.

Volume 31.65 Å³/atom. Energy +3.0 meV/atom above DFT's lowest, where the learned potential had +4.0 above its own lowest of these.
On the final k-mesh, 3×3×2, the largest force is 0.022 eV/Å.
The gap is 3.50 eV, and the smallest direct one 3.53 eV.
The valence top lies at k = (-0.333, 0.333, 0.000) in the calculated cell's axes, and is 38% Br p, 31% O p, 21% Pb s and 7% Pb p. Its inverse masses along x, y and z are 0.29, 0.48 and 0.74 per electron mass.
The conduction bottom lies at k = (0.333, 0.000, 0.000) in the calculated cell's axes, and is 61% Pb p, 17% Br p, 7% Br s, 4% Br d and 4% O p. Its inverse masses along x, y and z are 0.32, 0.38 and 0.51 per electron mass.
The relaxation and the bands in r²SCAN+rVV10 took 17371 s on 16 CPU cores (AMD EPYC), not counting earlier runs of it.
In our DFT code, on that code's own k-mesh, r²SCAN without rVV10 gives a gap of 3.49 eV and the hybrid with 28.9% exact exchange 5.18 eV. That share is 1/ε∞, with ε∞ = 3.46 from r²SCAN's linear response for F1-1, since this one's own ε∞ wasn't calculated. Adding the shift gives 5.19 eV.
The density of states per eV and atom, smeared by 0.1 eV, against the energy in eV from the valence top. An orbital's share counts only what lies in the atoms' spheres. Energies with no states are left out. Columns: total, O p, Pb s, Pb p, K s, K d, Br p, Ca d.
-7.6: 0.01 0.00 0.00 0.00 0.00 0.00 0.00 0.00
-7.4: 0.23 0.02 0.12 0.00 0.00 0.00 0.01 0.00
-7.2: 0.35 0.02 0.19 0.00 0.00 0.00 0.02 0.00
-7.0: 0.46 0.03 0.26 0.00 0.00 0.00 0.02 0.00
-6.8: 0.33 0.02 0.19 0.00 0.00 0.00 0.01 0.00
-6.6: 0.04 0.00 0.02 0.00 0.00 0.00 0.00 0.00
-6.2: 0.01 0.00 0.00 0.00 0.00 0.00 0.00 0.00
-6.0: 0.17 0.00 0.09 0.00 0.00 0.00 0.01 0.00
-5.8: 0.13 0.00 0.07 0.00 0.00 0.00 0.01 0.00
-3.4: 0.05 0.01 0.00 0.00 0.00 0.00 0.01 0.00
-3.2: 0.30 0.05 0.00 0.03 0.00 0.00 0.08 0.00
-3.0: 0.49 0.06 0.00 0.04 0.00 0.00 0.15 0.00
-2.8: 0.62 0.04 0.00 0.04 0.00 0.00 0.23 0.00
-2.6: 0.75 0.03 0.00 0.04 0.01 0.00 0.31 0.00
-2.4: 0.88 0.04 0.00 0.03 0.01 0.00 0.38 0.00
-2.2: 0.99 0.04 0.00 0.03 0.01 0.00 0.45 0.00
-2.0: 1.09 0.05 0.01 0.03 0.01 0.00 0.50 0.00
-1.8: 1.19 0.06 0.01 0.02 0.01 0.00 0.56 0.00
-1.6: 1.40 0.07 0.01 0.02 0.01 0.01 0.69 0.00
-1.4: 1.65 0.08 0.01 0.02 0.01 0.01 0.85 0.00
-1.2: 1.77 0.09 0.01 0.01 0.00 0.01 0.94 0.00
-1.0: 1.65 0.10 0.02 0.01 0.00 0.01 0.88 0.00
-0.8: 1.39 0.10 0.03 0.01 0.00 0.01 0.74 0.00
-0.6: 1.26 0.05 0.04 0.01 0.00 0.01 0.69 0.00
-0.4: 0.70 0.04 0.05 0.01 0.00 0.00 0.36 0.00
-0.2: 0.48 0.07 0.06 0.02 0.00 0.00 0.20 0.00
0.0: 0.20 0.04 0.03 0.01 0.00 0.00 0.06 0.00
0.2: 0.01 0.00 0.00 0.00 0.00 0.00 0.00 0.00
3.4: 0.05 0.00 0.00 0.01 0.00 0.00 0.00 0.00
3.6: 0.25 0.00 0.00 0.08 0.00 0.00 0.02 0.00
3.8: 0.40 0.01 0.00 0.13 0.00 0.00 0.03 0.00
4.0: 0.44 0.01 0.00 0.13 0.01 0.00 0.04 0.00
4.2: 0.49 0.01 0.00 0.15 0.01 0.00 0.05 0.00
4.4: 0.51 0.01 0.00 0.16 0.01 0.00 0.05 0.00
4.6: 0.51 0.01 0.00 0.16 0.01 0.01 0.05 0.00
4.8: 0.46 0.01 0.00 0.14 0.01 0.01 0.05 0.00
5.0: 0.35 0.01 0.00 0.11 0.00 0.00 0.04 0.01
5.2: 0.28 0.00 0.00 0.08 0.01 0.00 0.03 0.01
5.4: 0.34 0.01 0.00 0.06 0.01 0.00 0.03 0.05
5.6: 0.47 0.02 0.00 0.05 0.01 0.01 0.03 0.10
5.8: 0.35 0.02 0.00 0.05 0.02 0.01 0.02 0.04
6.0: 0.30 0.02 0.01 0.04 0.02 0.01 0.02 0.02
6.2: 0.39 0.02 0.01 0.04 0.03 0.02 0.03 0.02
6.4: 0.44 0.01 0.01 0.03 0.04 0.03 0.03 0.04
6.6: 0.60 0.02 0.01 0.03 0.05 0.05 0.03 0.04
6.8: 0.61 0.01 0.00 0.03 0.05 0.06 0.03 0.04
7.0: 0.60 0.01 0.00 0.02 0.06 0.07 0.03 0.03
7.2: 0.67 0.01 0.00 0.03 0.08 0.08 0.03 0.02
7.4: 0.72 0.01 0.00 0.03 0.08 0.10 0.04 0.01
7.6: 0.73 0.01 0.00 0.02 0.07 0.10 0.04 0.01

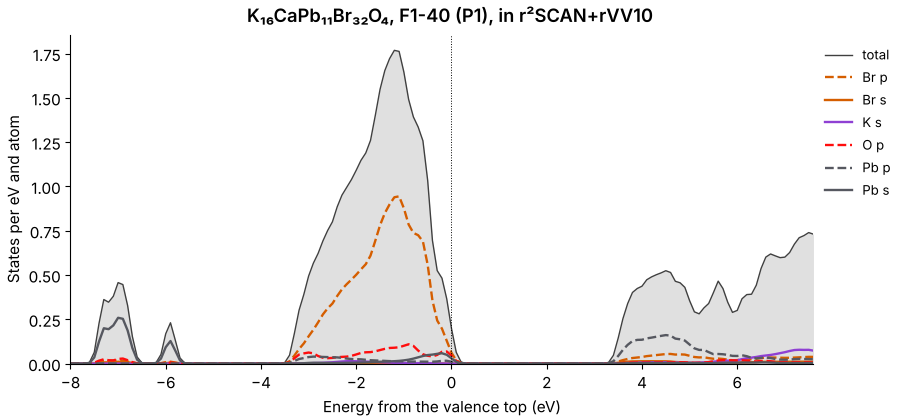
Density of states of F1-40, smeared by 0.1 eV. The gap on the k-mesh is 3.50 eV. The valence top has most weight on Br p, and the conduction bottom on Pb p. No bands along a path were calculated for this cell of 64 atoms.

F1-711, an ordering of polymorph F1, has 64 atoms in the cell that was calculated.
Its relaxation, from the learned potential's structure, with the volume in Å³/atom, the pressure in GPa, the largest force in eV/Å and the energy in meV/atom above the last step's:
32.312 -1.22 2.050 +68.91
31.670 -0.87 2.054 +68.56
31.768 -0.79 1.799 +51.76
31.828 -0.62 1.515 +36.56
31.899 -0.47 1.280 +25.81
31.911 -0.34 1.161 +18.98
31.976 -0.19 0.837 +12.42
32.026 -0.08 0.676 +8.95
32.015 +0.05 0.538 +6.66
32.219 +0.15 0.317 +4.65
32.365 +0.10 0.220 +3.42
32.497 +0.07 0.951 +4.40
32.456 +0.02 0.441 +2.67
32.515 -0.05 0.214 +2.05
32.534 -0.01 0.500 +2.52
32.445 +0.01 0.365 +1.94
32.468 +0.04 0.649 +1.65
32.465 +0.03 0.557 +2.05
32.464 -0.03 0.379 +1.35
32.487 -0.01 0.392 +2.01
32.465 +0.05 0.417 +1.88
32.462 0.00 0.326 +1.27
32.462 0.00 0.326 +1.27
33.115 -0.30 0.326 +1.90
32.454 +0.03 0.055 +0.11
32.468 +0.01 0.024 0.00
Relaxed:
P1; a 11.730, b 11.920, c 17.423, α 99.4, β 101.2, γ 115.2
K 0.321 0.969 0.309
K 0.638 0.084 0.594
K 0.328 0.554 0.854
K 0.882 0.726 0.722
K 0.835 0.458 0.335
K 0.136 0.223 0.968
K 0.024 0.503 0.623
K 0.323 0.983 0.823
K 0.599 0.072 0.103
K 0.331 0.562 0.352
K 0.864 0.725 0.212
K 0.034 0.123 0.669
K 0.864 0.449 0.850
K 0.142 0.816 0.488
K 0.165 0.258 0.478
K 0.994 0.469 0.112
Ca 0.761 0.048 0.350
Pb 0.439 0.314 0.166
Pb 0.535 0.408 0.978
Pb 0.707 0.750 0.469
Pb 0.434 0.602 0.094
Pb 0.017 0.136 0.193
Pb 0.141 0.817 0.001
Pb 0.452 0.323 0.669
Pb 0.541 0.401 0.476
Pb 0.699 0.766 0.977
Pb 0.464 0.617 0.597
Pb 0.699 0.008 0.833
Br 0.749 0.878 0.640
Br 0.096 0.670 0.297
Br 0.964 0.276 0.322
Br 0.338 0.084 0.013
Br 0.349 0.836 0.137
Br 0.163 0.509 0.982
Br 0.878 0.196 0.517
Br 0.117 0.910 0.658
Br 0.505 0.860 0.927
Br 0.608 0.579 0.287
Br 0.709 0.385 0.142
Br 0.297 0.259 0.836
Br 0.604 0.170 0.301
Br 0.636 0.205 0.885
Br 0.210 0.380 0.169
Br 0.855 0.602 0.510
Br 0.731 0.909 0.177
Br 0.114 0.677 0.816
Br 0.904 0.210 0.789
Br 0.965 0.910 0.902
Br 0.951 0.948 0.384
Br 0.206 0.571 0.499
Br 0.868 0.143 0.039
Br 0.097 0.939 0.147
Br 0.541 0.875 0.399
Br 0.615 0.603 0.804
Br 0.727 0.398 0.658
Br 0.294 0.250 0.333
Br 0.470 0.910 0.697
Br 0.371 0.104 0.516
Br 0.234 0.405 0.669
Br 0.862 0.615 0.014
O 0.532 0.603 0.994
O 0.440 0.413 0.570
O 0.531 0.590 0.482
O 0.417 0.401 0.066
K has 6 to 8 Br/O at 2.79–3.71 Å; Ca has 6 Br at 2.87–3.06 Å; Pb has 4 to 6 Br/O at 2.19–3.36 Å (uncounted ones from 3.42).
By those neighbours, the K polyhedra share corners, edges and faces with one another and form a three-dimensional network; no two Ca share an anion; the Pb polyhedra share corners and edges with one another and form a three-dimensional network. All the bonds between cations and anions together form a three-dimensional network.

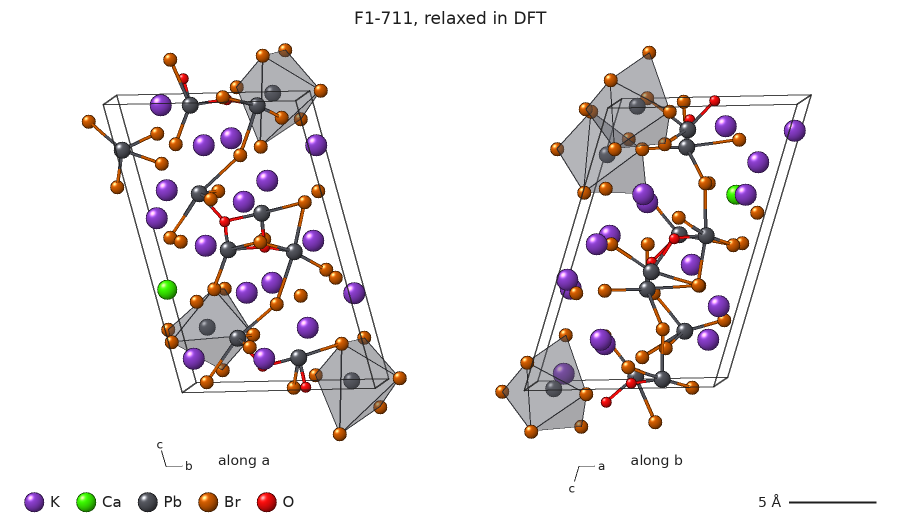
F1-711, relaxed in DFT, seen along a (left) and along b (right), with its conventional cell outlined. Polyhedra are drawn round Pb where four to nine neighbours enclose it, and the bonds of K and Ca are left out.

Volume 32.47 Å³/atom. Energy +12.3 meV/atom above DFT's lowest, where the learned potential had +10.7 above its own lowest of these.
On the final k-mesh, 3×3×2, the largest force is 0.025 eV/Å.
The gap is 3.34 eV, and the smallest direct one 3.36 eV.
The valence top lies at k = (0.333, 0.333, 0.500) in the calculated cell's axes, and is 41% Br p, 30% O p, 21% Pb s and 6% Pb p. Its inverse masses along x, y and z are 0.39, 0.23 and 0.06 per electron mass.
The conduction bottom lies at k = (0.000, 0.000, 0.000) in the calculated cell's axes, and is 63% Pb p, 15% Br p, 7% Br s, 4% O p and 4% Br d. Its inverse masses along x, y and z are 0.67, 0.67 and 0.21 per electron mass.
The relaxation and the bands in r²SCAN+rVV10 took 25374 s on 16 CPU cores (Intel(R) Xeon(R) Processor @ 2.80GHz), not counting earlier runs of it.
In our DFT code, on that code's own k-mesh, r²SCAN without rVV10 gives a gap of 3.37 eV and the hybrid with 28.9% exact exchange 5.06 eV. That share is 1/ε∞, with ε∞ = 3.46 from r²SCAN's linear response for F1-1, since this one's own ε∞ wasn't calculated. Adding the shift gives 5.02 eV.
The density of states per eV and atom, smeared by 0.1 eV, against the energy in eV from the valence top. An orbital's share counts only what lies in the atoms' spheres. Energies with no states are left out. Columns: total, O p, Pb s, Pb p, K s, K d, Ca d, Br p.
-7.6: 0.08 0.00 0.04 0.00 0.00 0.00 0.00 0.00
-7.4: 0.31 0.02 0.17 0.00 0.00 0.00 0.00 0.01
-7.2: 0.29 0.02 0.16 0.00 0.00 0.00 0.00 0.01
-7.0: 0.45 0.03 0.25 0.00 0.00 0.00 0.00 0.02
-6.8: 0.25 0.01 0.15 0.00 0.00 0.00 0.00 0.01
-6.6: 0.01 0.00 0.01 0.00 0.00 0.00 0.00 0.00
-6.2: 0.03 0.00 0.02 0.00 0.00 0.00 0.00 0.00
-6.0: 0.23 0.01 0.13 0.00 0.00 0.00 0.00 0.01
-5.8: 0.05 0.00 0.03 0.00 0.00 0.00 0.00 0.00
-3.4: 0.10 0.02 0.00 0.01 0.00 0.00 0.00 0.03
-3.2: 0.33 0.05 0.00 0.03 0.00 0.00 0.00 0.10
-3.0: 0.53 0.06 0.00 0.04 0.00 0.00 0.00 0.18
-2.8: 0.66 0.06 0.01 0.04 0.00 0.00 0.00 0.24
-2.6: 0.68 0.03 0.00 0.03 0.01 0.00 0.00 0.28
-2.4: 0.83 0.04 0.00 0.03 0.01 0.00 0.00 0.36
-2.2: 1.01 0.04 0.00 0.03 0.01 0.00 0.00 0.46
-2.0: 1.17 0.06 0.01 0.03 0.01 0.00 0.00 0.54
-1.8: 1.35 0.07 0.01 0.02 0.01 0.00 0.00 0.65
-1.6: 1.49 0.07 0.01 0.02 0.01 0.01 0.00 0.75
-1.4: 1.64 0.08 0.01 0.01 0.01 0.01 0.00 0.85
-1.2: 1.82 0.09 0.01 0.01 0.01 0.01 0.00 0.97
-1.0: 1.68 0.11 0.02 0.01 0.00 0.01 0.00 0.89
-0.8: 1.36 0.08 0.03 0.01 0.00 0.01 0.00 0.73
-0.6: 0.86 0.04 0.04 0.01 0.00 0.00 0.00 0.46
-0.4: 0.68 0.05 0.06 0.01 0.00 0.00 0.00 0.34
-0.2: 0.46 0.05 0.05 0.01 0.00 0.00 0.00 0.21
0.0: 0.19 0.04 0.03 0.01 0.00 0.00 0.00 0.07
0.2: 0.01 0.00 0.00 0.00 0.00 0.00 0.00 0.00
3.2: 0.04 0.00 0.00 0.01 0.00 0.00 0.00 0.00
3.4: 0.21 0.00 0.00 0.06 0.00 0.00 0.00 0.02
3.6: 0.26 0.00 0.00 0.08 0.00 0.00 0.00 0.02
3.8: 0.31 0.00 0.00 0.09 0.00 0.00 0.00 0.03
4.0: 0.41 0.00 0.00 0.12 0.01 0.00 0.00 0.04
4.2: 0.52 0.01 0.00 0.15 0.01 0.00 0.00 0.05
4.4: 0.52 0.01 0.00 0.15 0.01 0.00 0.00 0.05
4.6: 0.57 0.01 0.00 0.17 0.01 0.01 0.00 0.06
4.8: 0.38 0.01 0.00 0.11 0.00 0.00 0.00 0.04
5.0: 0.34 0.01 0.00 0.10 0.01 0.00 0.01 0.04
5.2: 0.34 0.01 0.00 0.08 0.01 0.00 0.02 0.04
5.4: 0.44 0.01 0.00 0.06 0.01 0.01 0.09 0.03
5.6: 0.47 0.02 0.00 0.06 0.01 0.01 0.09 0.03
5.8: 0.33 0.02 0.01 0.05 0.02 0.01 0.02 0.02
6.0: 0.30 0.02 0.01 0.04 0.02 0.01 0.02 0.02
6.2: 0.35 0.01 0.00 0.03 0.02 0.02 0.03 0.02
6.4: 0.52 0.01 0.01 0.03 0.04 0.04 0.04 0.03
6.6: 0.60 0.01 0.00 0.03 0.05 0.05 0.03 0.04
6.8: 0.69 0.01 0.00 0.03 0.06 0.07 0.03 0.04
7.0: 0.66 0.01 0.00 0.03 0.06 0.07 0.03 0.04
7.2: 0.63 0.01 0.00 0.02 0.06 0.07 0.02 0.03
7.4: 0.71 0.01 0.00 0.03 0.07 0.09 0.02 0.03

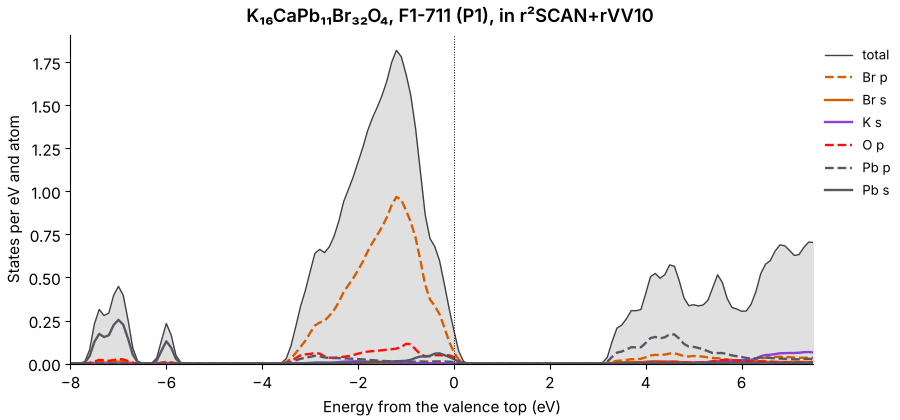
Density of states of F1-711, smeared by 0.1 eV. The gap on the k-mesh is 3.34 eV. The valence top has most weight on Br p, and the conduction bottom on Pb p. No bands along a path were calculated for this cell of 64 atoms.

F1-SQS, a special quasirandom structure of polymorph F1, has 64 atoms in the cell that was calculated.
Relaxed:
P1; a 11.987, b 12.030, c 17.323, α 97.8, β 102.8, γ 117.4
K 0.401 0.249 0.174
K 0.519 0.382 0.986
K 0.785 0.795 0.485
K 0.304 0.942 0.301
K 0.314 0.548 0.882
K 0.892 0.755 0.715
K 0.040 0.174 0.193
K 0.129 0.820 0.999
K 0.141 0.236 0.974
K 0.996 0.454 0.637
K 0.582 0.392 0.488
K 0.700 0.759 0.970
K 0.317 0.970 0.797
K 0.835 0.733 0.196
K 0.727 0.027 0.829
K 0.179 0.785 0.501
Ca 0.426 0.564 0.382
Pb 0.449 0.577 0.107
Pb 0.600 0.041 0.566
Pb 0.814 0.447 0.336
Pb 0.729 0.022 0.316
Pb 0.446 0.300 0.676
Pb 0.497 0.609 0.602
Pb 0.581 0.048 0.060
Pb 0.039 0.153 0.684
Pb 0.852 0.458 0.855
Pb 0.206 0.274 0.489
Pb 0.989 0.478 0.123
Br 0.761 0.921 0.655
Br 0.045 0.670 0.303
Br 0.934 0.274 0.322
Br 0.358 0.078 0.988
Br 0.424 0.909 0.154
Br 0.124 0.541 0.000
Br 0.863 0.162 0.517
Br 0.106 0.960 0.620
Br 0.497 0.862 0.902
Br 0.630 0.560 0.309
Br 0.706 0.356 0.154
Br 0.263 0.221 0.823
Br 0.597 0.203 0.345
Br 0.617 0.231 0.853
Br 0.219 0.485 0.226
Br 0.896 0.591 0.521
Br 0.747 0.939 0.151
Br 0.088 0.672 0.804
Br 0.962 0.288 0.801
Br 0.935 0.924 0.890
Br 0.937 0.959 0.367
Br 0.235 0.532 0.478
Br 0.879 0.210 0.030
Br 0.102 0.954 0.157
Br 0.503 0.841 0.405
Br 0.649 0.558 0.785
Br 0.705 0.332 0.656
Br 0.301 0.277 0.349
Br 0.439 0.890 0.659
Br 0.370 0.078 0.497
Br 0.241 0.416 0.679
Br 0.842 0.590 0.015
O 0.508 0.592 0.001
O 0.417 0.383 0.572
O 0.563 0.606 0.499
O 0.366 0.375 0.078
K has 4 to 7 Br/O at 2.49–3.68 Å (uncounted ones from 3.60); Ca has 6 Br/O at 2.12–3.03 Å; Pb has 2 to 7 Br/O at 2.09–3.39 Å (uncounted ones from 3.35).
By those neighbours, the K polyhedra share corners, edges and faces with one another and form a three-dimensional network; no two Ca share an anion; the Pb polyhedra share corners and edges with one another and form isolated groups and sheets. All the bonds between cations and anions together form a three-dimensional network.
Volume 32.51 Å³/atom. Energy +82.4 meV/atom above DFT's lowest, where the learned potential had +84.9 above its own lowest of these.
On the final k-mesh, 3×3×2, the largest force is 0.026 eV/Å.
The gap is 1.30 eV, and direct.
The valence top lies at k = (0.000, 0.000, 0.000) in the calculated cell's axes, and is 72% O p, 9% Pb p, 8% Pb s and 3% Br p. Its inverse masses along x, y and z are 0.01, 0.02 and 0.01 per electron mass.
The conduction bottom lies at k = (0.000, 0.000, 0.000) in the calculated cell's axes, and is 60% Pb p, 24% Br p, 5% Br s and 3% Br d. Its inverse masses along x, y and z are 0.33, 0.21 and 0.08 per electron mass.
The relaxation and the bands in r²SCAN+rVV10 took 11787 s on 16 CPU cores (AMD EPYC).
In our DFT code, on that code's own k-mesh, r²SCAN without rVV10 gives a gap of 1.33 eV and the hybrid with 28.9% exact exchange 3.10 eV. That share is 1/ε∞, with ε∞ = 3.46 from r²SCAN's linear response for F1-1. Adding the shift gives 3.08 eV.
